# Absorption with the atoms in motion: KRbAgSn3F9, polymorph F1

The nominal charges in KRbAgSn3F9 are K +1, Rb +1, Ag +1, Sn +2 and F -1.

## Absorption with the atoms in motion, of KRbAgSn3F9 in polymorph F1

Structure: F1-1 (P1), 30 atoms, which stands for 66% of the polymorph's weight at 300 K; these results are for that ordering alone

Displacing a supercell's atoms lets light drive transitions that the static crystal forbids, by momentum or by symmetry, and it shifts and smears the allowed ones. So the independent-particle spectrum of the main supercell of 90 atoms, from the calculation of the gap against temperature, is compared at rest and as displaced for 300 K. Each is VASP's, in r²SCAN+rVV10 at the held density, on a 2×2×2 mesh of 4 distinct wave vectors, with Gaussians of 0.1 eV. It is used up to 6.79 eV, within which the empty bands cover every transition. The density comes from one wave vector and the mesh need not have the crystal's symmetry, so directions that should be alike can differ a little.

### At rest

The least gap on the mesh is 2.7917 eV. VASP printed these diagonal components:

```
  frequency dependent IMAGINARY DIELECTRIC FUNCTION (independent particle, no local field effects) density-density
     E(ev)      X         Y         Z
    2.000000    0.000000    0.000000    0.000000
    2.100000    0.000000    0.000000    0.000000
    2.200000    0.000000    0.000000    0.000000
    2.300000    0.000000    0.000000    0.000000
    2.400000    0.000000    0.000000    0.000000
    2.500000    0.000000    0.000000    0.000000
    2.600000    0.000001    0.000001    0.000000
    2.700000    0.000416    0.000495    0.000079
    2.800000    0.024488    0.029970    0.003690
    2.900000    0.224880    0.287356    0.023696
    3.000000    0.333350    0.533664    0.021484
    3.100000    0.131877    0.631999    0.003774
    3.200000    0.335393    1.345258    0.003382
    3.300000    1.310571    1.641072    0.011019
    3.400000    3.685157    1.169004    0.012818
    3.500000    3.920327    1.868418    0.024756
    3.600000    2.674854    4.935033    0.043938
    3.700000    2.223624    4.526066    0.045519
    3.800000    1.557945    1.870491    0.263214
    3.900000    4.030294    1.605303    2.080852
    4.000000    3.944572    1.900369    3.536655
    4.100000    1.957740    2.531431    2.452731
    4.200000    2.612057    3.206128    3.789567
    4.300000    2.638011    2.987506    4.335919
    4.400000    2.163242    2.914636    3.694898
    4.500000    2.468308    3.495329    5.652636
    4.600000    1.664670    3.196232    5.154128
    4.700000    1.950643    3.169780    3.857691
    4.800000    4.503140    3.824448    3.091884
    4.900000    7.449264    4.381230    2.742799
    5.000000    5.347981    2.960797    3.291591
    5.100000    2.119702    2.005225    3.965662
    5.200000    1.305057    1.804093    4.495385
    5.300000    2.071829    2.339146    4.314966
    5.400000    2.496476    2.265483    4.659054
    5.500000    2.189848    2.477534    3.644833
    5.600000    1.223149    1.781891    2.921447
    5.700000    0.922688    0.914318    2.735291
    5.800000    0.947620    0.613473    2.914085
    5.900000    0.971279    1.088275    2.351674
    6.000000    1.707591    1.628810    1.041613
    6.100000    2.809178    1.819807    0.822476
    6.200000    1.876547    1.539070    1.128260
    6.300000    0.781568    0.866933    1.597302
    6.400000    0.603921    0.877934    2.072285
    6.500000    0.811483    1.030818    1.533343
    6.600000    0.967823    1.001698    1.320418
    6.700000    1.156937    1.421300    1.494793
```

### At 300 K, pattern 1, forward

The least gap on the mesh is 2.6870 eV. VASP printed these diagonal components:

```
  frequency dependent IMAGINARY DIELECTRIC FUNCTION (independent particle, no local field effects) density-density
     E(ev)      X         Y         Z
    2.000000    0.000000    0.000000    0.000000
    2.100000    0.000000    0.000000    0.000000
    2.200000    0.000000    0.000000    0.000000
    2.300000    0.000000    0.000000    0.000000
    2.400000    0.000002    0.000003    0.000005
    2.500000    0.000315    0.000506    0.000573
    2.600000    0.011591    0.017407    0.010252
    2.700000    0.126983    0.165186    0.040241
    2.800000    0.310554    0.410845    0.059731
    2.900000    0.276569    0.682869    0.051648
    3.000000    0.487566    1.333393    0.059995
    3.100000    0.794850    1.158753    0.067665
    3.200000    0.881226    0.769623    0.084534
    3.300000    2.401490    1.207876    0.120025
    3.400000    3.972842    2.837376    0.207063
    3.500000    2.312481    3.572940    0.279490
    3.600000    1.980893    2.856427    0.491422
    3.700000    2.217085    2.278877    0.857331
    3.800000    2.909707    2.034950    1.388135
    3.900000    3.440806    2.512472    1.791127
    4.000000    3.362274    2.475336    2.772238
    4.100000    2.677634    2.547023    3.640662
    4.200000    2.721031    2.959045    3.848728
    4.300000    2.840710    2.869485    4.984575
    4.400000    2.453771    2.889766    5.070573
    4.500000    2.119772    2.788798    5.466448
    4.600000    2.743452    3.126917    5.256615
    4.700000    3.536670    2.858100    3.872403
    4.800000    3.327306    2.499557    3.475859
    4.900000    3.153512    2.297273    3.962394
    5.000000    3.164991    2.148683    4.585358
    5.100000    2.824268    2.165475    4.521467
    5.200000    2.975843    2.708344    3.859306
    5.300000    3.174928    3.011550    3.690275
    5.400000    2.847257    2.506125    3.062085
    5.500000    2.039092    1.924191    2.309450
    5.600000    1.502701    1.387019    1.796476
    5.700000    1.394635    1.316983    1.486775
    5.800000    1.386140    1.570224    1.359855
    5.900000    1.390951    1.762880    1.436891
    6.000000    1.615687    1.783683    1.323969
    6.100000    1.725480    1.711072    1.437312
    6.200000    1.233096    1.366020    1.576979
    6.300000    1.095069    1.333586    1.674862
    6.400000    1.130293    1.476438    1.804552
    6.500000    1.170498    1.473489    1.740963
    6.600000    1.265608    1.426204    1.753029
    6.700000    1.337530    1.519005    1.831965
```

### At 300 K, pattern 1, reversed

The least gap on the mesh is 2.5863 eV. VASP printed these diagonal components:

```
  frequency dependent IMAGINARY DIELECTRIC FUNCTION (independent particle, no local field effects) density-density
     E(ev)      X         Y         Z
    2.000000    0.000000    0.000000    0.000000
    2.100000    0.000000    0.000000    0.000000
    2.200000    0.000000    0.000000    0.000000
    2.300000    0.000005    0.000001    0.000003
    2.400000    0.000667    0.000250    0.000359
    2.500000    0.014864    0.013272    0.006592
    2.600000    0.071842    0.120480    0.020054
    2.700000    0.207288    0.240511    0.030371
    2.800000    0.415804    0.298227    0.043925
    2.900000    0.358811    0.703992    0.038293
    3.000000    0.322297    0.997593    0.060761
    3.100000    0.631593    1.351743    0.116624
    3.200000    1.763920    2.001480    0.210888
    3.300000    3.390190    3.058769    0.314458
    3.400000    2.570017    3.983470    0.737275
    3.500000    2.008382    3.323055    1.048982
    3.600000    2.494422    2.935236    1.140835
    3.700000    3.045682    2.803196    1.772031
    3.800000    2.774650    3.058052    2.067964
    3.900000    2.940481    2.877041    3.392566
    4.000000    2.220004    2.121023    5.058424
    4.100000    2.088237    2.226024    4.551588
    4.200000    2.052978    2.307597    3.546431
    4.300000    2.074118    2.386560    3.367216
    4.400000    2.810638    2.814140    3.593046
    4.500000    3.347099    2.583543    3.223090
    4.600000    2.898386    2.404609    2.749702
    4.700000    2.704831    2.579048    3.020154
    4.800000    2.995245    2.733618    3.200723
    4.900000    3.858430    2.778422    3.120174
    5.000000    4.062789    2.761857    3.157093
    5.100000    3.668640    2.478341    3.278520
    5.200000    2.683504    2.346469    3.100028
    5.300000    2.071926    2.480876    3.245594
    5.400000    1.783721    2.400469    3.250365
    5.500000    1.799460    2.222523    3.185316
    5.600000    1.743973    1.949435    3.304015
    5.700000    1.690732    1.816910    2.726760
    5.800000    1.937975    1.489664    2.468679
    5.900000    1.898213    1.241200    2.120753
    6.000000    1.537887    1.231607    1.954952
    6.100000    1.266102    1.569025    1.669125
    6.200000    1.208211    1.664082    1.586029
    6.300000    1.358571    1.512383    1.793806
    6.400000    1.400392    1.572955    1.878334
    6.500000    1.248051    1.754657    1.935539
    6.600000    1.181359    1.695760    1.816211
    6.700000    1.183428    1.523447    1.676716
```

### At 300 K, pattern 2, forward

The least gap on the mesh is 2.2768 eV. VASP printed these diagonal components:

```
  frequency dependent IMAGINARY DIELECTRIC FUNCTION (independent particle, no local field effects) density-density
     E(ev)      X         Y         Z
    2.000000    0.000068    0.000045    0.000009
    2.100000    0.006427    0.004315    0.000874
    2.200000    0.085824    0.057376    0.012043
    2.300000    0.200033    0.128254    0.033539
    2.400000    0.209091    0.111034    0.047647
    2.500000    0.196003    0.160520    0.035916
    2.600000    0.361608    0.536378    0.048289
    2.700000    0.517586    0.980067    0.090486
    2.800000    0.406856    0.952804    0.132158
    2.900000    0.486956    0.840195    0.163534
    3.000000    1.251788    0.596575    0.125176
    3.100000    3.444610    0.675414    0.097603
    3.200000    2.922824    1.410603    0.126742
    3.300000    2.627331    2.912293    0.255642
    3.400000    2.164940    3.277181    0.428143
    3.500000    1.729291    2.097648    0.428104
    3.600000    2.717784    2.877944    0.421499
    3.700000    2.864904    3.680721    1.047128
    3.800000    2.168345    2.995670    2.513950
    3.900000    2.373335    2.659695    2.870290
    4.000000    2.452211    2.458812    2.633032
    4.100000    1.871012    2.071049    3.803970
    4.200000    1.673765    1.968358    5.108664
    4.300000    1.933009    2.179795    4.429642
    4.400000    2.673663    2.625845    4.605329
    4.500000    2.992200    3.264238    3.995126
    4.600000    3.784652    3.308658    2.906024
    4.700000    3.993245    3.013036    2.576874
    4.800000    3.680288    2.684209    2.610570
    4.900000    4.672323    2.889257    3.140147
    5.000000    3.845617    2.982890    3.817680
    5.100000    3.105136    2.749589    4.377556
    5.200000    2.735370    2.603354    4.325379
    5.300000    2.274423    2.296828    4.045300
    5.400000    2.029701    2.152082    4.086563
    5.500000    1.505978    1.613123    3.572645
    5.600000    1.174333    1.242340    2.596414
    5.700000    1.056890    1.301621    2.193488
    5.800000    1.114039    1.442607    1.858601
    5.900000    1.191982    1.427027    1.671078
    6.000000    1.285289    1.377959    1.820475
    6.100000    1.549862    1.454801    1.946730
    6.200000    1.714602    1.633982    1.947444
    6.300000    1.653336    1.651114    1.801186
    6.400000    1.333132    1.417142    1.764538
    6.500000    0.997784    1.206173    1.666281
    6.600000    0.896819    1.238386    1.597439
    6.700000    1.011728    1.325073    1.788541
```

### At 300 K, pattern 2, reversed

The least gap on the mesh is 2.3188 eV. VASP printed these diagonal components:

```
  frequency dependent IMAGINARY DIELECTRIC FUNCTION (independent particle, no local field effects) density-density
     E(ev)      X         Y         Z
    2.000000    0.000000    0.000001    0.000000
    2.100000    0.000156    0.000376    0.000024
    2.200000    0.007285    0.016945    0.001045
    2.300000    0.066523    0.120323    0.006461
    2.400000    0.248428    0.219638    0.006786
    2.500000    0.358765    0.146654    0.005081
    2.600000    0.154574    0.076702    0.014846
    2.700000    0.151879    0.318577    0.035718
    2.800000    0.346986    0.709160    0.073631
    2.900000    0.513377    0.599636    0.110063
    3.000000    1.427252    0.399825    0.120694
    3.100000    1.995785    0.889188    0.182912
    3.200000    1.799902    2.227810    0.207003
    3.300000    2.918874    3.449665    0.235169
    3.400000    2.350224    2.329478    0.327341
    3.500000    2.289858    2.363750    0.626386
    3.600000    3.659590    3.152697    1.115854
    3.700000    3.565793    2.497923    1.461350
    3.800000    2.251891    1.862467    1.587646
    3.900000    2.378574    2.151290    2.670421
    4.000000    2.967037    2.321695    4.394321
    4.100000    2.774354    2.675726    5.125240
    4.200000    3.537332    3.270468    5.537503
    4.300000    3.097304    3.716888    4.663061
    4.400000    2.125921    3.934956    4.936807
    4.500000    1.965587    3.251804    5.114200
    4.600000    2.030335    2.728571    3.889185
    4.700000    1.987793    2.949810    2.529662
    4.800000    2.528036    3.499875    2.383376
    4.900000    2.850727    3.077999    2.392261
    5.000000    3.202100    2.762143    2.384636
    5.100000    4.125493    2.547153    2.992754
    5.200000    3.298589    2.162900    3.535700
    5.300000    2.348407    1.881182    3.403831
    5.400000    2.317508    1.896424    2.461058
    5.500000    2.023589    1.959673    2.231458
    5.600000    1.708834    1.839638    2.403316
    5.700000    1.571974    1.470249    2.243374
    5.800000    1.674504    1.543902    1.899066
    5.900000    1.555066    1.692169    1.773155
    6.000000    1.555013    1.584707    1.973136
    6.100000    1.669383    1.479484    2.225510
    6.200000    1.598646    1.488658    2.377847
    6.300000    1.606287    1.387990    2.141113
    6.400000    1.599278    1.243284    1.968865
    6.500000    1.582268    1.341230    1.895401
    6.600000    1.483896    1.558930    2.044500
    6.700000    1.379529    1.632736    1.879949
```

### The onset and the weight

VASP's data file has the same curves more finely. Averaged over the three directions, over steps of 0.02 eV, and over each pair of arrangements, they are:

```
E (eV), at rest, pattern 1, pattern 2
2.02 0.0000 0.0000 0.0001
2.04 0.0000 0.0000 0.0002
2.06 0.0000 0.0000 0.0004
2.08 0.0000 0.0000 0.0010
2.10 0.0000 0.0000 0.0021
2.12 0.0000 0.0000 0.0041
2.14 0.0000 0.0000 0.0075
2.16 0.0000 0.0000 0.0128
2.18 0.0000 0.0000 0.0204
2.20 0.0000 0.0000 0.0302
2.22 0.0000 0.0000 0.0420
2.24 0.0000 0.0000 0.0550
2.26 0.0000 0.0000 0.0682
2.28 0.0000 0.0000 0.0808
2.30 0.0000 0.0000 0.0925
2.32 0.0000 0.0000 0.1030
2.34 0.0000 0.0000 0.1130
2.36 0.0000 0.0000 0.1226
2.38 0.0000 0.0001 0.1319
2.40 0.0000 0.0002 0.1403
2.42 0.0000 0.0005 0.1471
2.44 0.0000 0.0010 0.1513
2.46 0.0000 0.0020 0.1527
2.48 0.0000 0.0036 0.1520
2.50 0.0000 0.0061 0.1506
2.52 0.0000 0.0099 0.1506
2.54 0.0000 0.0151 0.1541
2.56 0.0000 0.0221 0.1628
2.58 0.0000 0.0311 0.1778
2.60 0.0000 0.0421 0.1991
2.62 0.0000 0.0553 0.2258
2.64 0.0000 0.0711 0.2563
2.66 0.0000 0.0895 0.2884
2.68 0.0001 0.1110 0.3198
2.70 0.0003 0.1352 0.3488
2.72 0.0009 0.1614 0.3744
2.74 0.0022 0.1882 0.3960
2.76 0.0049 0.2139 0.4135
2.78 0.0102 0.2368 0.4271
2.80 0.0198 0.2563 0.4367
2.82 0.0355 0.2729 0.4429
2.84 0.0592 0.2883 0.4462
2.86 0.0920 0.3052 0.4479
2.88 0.1328 0.3259 0.4492
2.90 0.1786 0.3524 0.4526
2.92 0.2240 0.3850 0.4614
2.94 0.2626 0.4228 0.4803
2.96 0.2886 0.4636 0.5155
2.98 0.2993 0.5047 0.5726
3.00 0.2955 0.5433 0.6551
3.02 0.2817 0.5779 0.7613
3.04 0.2646 0.6081 0.8836
3.06 0.2510 0.6348 1.0089
3.08 0.2470 0.6603 1.1225
3.10 0.2570 0.6871 1.2124
3.12 0.2839 0.7178 1.2747
3.14 0.3294 0.7555 1.3146
3.16 0.3931 0.8039 1.3461
3.18 0.4723 0.8681 1.3865
3.20 0.5616 0.9536 1.4512
3.22 0.6546 1.0648 1.5484
3.24 0.7453 1.2038 1.6751
3.26 0.8302 1.3689 1.8180
3.28 0.9095 1.5538 1.9554
3.30 0.9880 1.7486 2.0633
3.32 1.0744 1.9400 2.1209
3.34 1.1785 2.1126 2.1172
3.36 1.3075 2.2508 2.0538
3.38 1.4596 2.3423 1.9447
3.40 1.6215 2.3815 1.8131
3.42 1.7697 2.3713 1.6854
3.44 1.8795 2.3223 1.5858
3.46 1.9367 2.2497 1.5320
3.48 1.9475 2.1688 1.5339
3.50 1.9391 2.0917 1.5923
3.52 1.9505 2.0271 1.7003
3.54 2.0163 1.9810 1.8445
3.56 2.1514 1.9578 2.0080
3.58 2.3423 1.9594 2.1728
3.60 2.5488 1.9843 2.3224
3.62 2.7154 2.0256 2.4434
3.64 2.7885 2.0728 2.5263
3.66 2.7338 2.1148 2.5658
3.68 2.5483 2.1444 2.5612
3.70 2.2621 2.1620 2.5179
3.72 1.9301 2.1751 2.4474
3.74 1.6156 2.1950 2.3666
3.76 1.3746 2.2322 2.2943
3.78 1.2438 2.2920 2.2464
3.80 1.2382 2.3732 2.2322
3.82 1.3539 2.4688 2.2521
3.84 1.5742 2.5695 2.2996
3.86 1.8736 2.6663 2.3650
3.88 2.2189 2.7524 2.4394
3.90 2.5697 2.8248 2.5173
3.92 2.8814 2.8829 2.5962
3.94 3.1121 2.9280 2.6746
3.96 3.2317 2.9618 2.7496
3.98 3.2308 2.9859 2.8165
4.00 3.1224 3.0010 2.8702
4.02 2.9389 3.0071 2.9082
4.04 2.7238 3.0043 2.9344
4.06 2.5233 2.9933 2.9588
4.08 2.3787 2.9760 2.9952
4.10 2.3205 2.9552 3.0554
4.12 2.3638 2.9345 3.1434
4.14 2.5045 2.9171 3.2520
4.16 2.7185 2.9055 3.3639
4.18 2.9656 2.9016 3.4571
4.20 3.1990 2.9066 3.5131
4.22 3.3779 2.9218 3.5236
4.24 3.4770 2.9481 3.4937
4.26 3.4907 2.9858 3.4391
4.28 3.4307 3.0334 3.3810
4.30 3.3188 3.0872 3.3384
4.32 3.1811 3.1415 3.3236
4.34 3.0451 3.1904 3.3392
4.36 2.9399 3.2293 3.3794
4.38 2.8941 3.2562 3.4321
4.40 2.9300 3.2714 3.4828
4.42 3.0549 3.2774 3.5186
4.44 3.2537 3.2771 3.5312
4.46 3.4887 3.2725 3.5181
4.48 3.7093 3.2648 3.4822
4.50 3.8658 3.2547 3.4300
4.52 3.9250 3.2428 3.3685
4.54 3.8780 3.2301 3.3035
4.56 3.7411 3.2179 3.2381
4.58 3.5480 3.2069 3.1729
4.60 3.3399 3.1966 3.1079
4.62 3.1547 3.1854 3.0432
4.64 3.0201 3.1710 2.9808
4.66 2.9500 3.1514 2.9239
4.68 2.9448 3.1257 2.8767
4.70 2.9954 3.0951 2.8427
4.72 3.0891 3.0638 2.8237
4.74 3.2168 3.0377 2.8203
4.76 3.3768 3.0228 2.8319
4.78 3.5731 3.0234 2.8583
4.80 3.8086 3.0395 2.8985
4.82 4.0760 3.0674 2.9506
4.84 4.3517 3.1013 3.0105
4.86 4.5987 3.1358 3.0718
4.88 4.7757 3.1672 3.1271
4.90 4.8504 3.1949 3.1693
4.92 4.8099 3.2197 3.1939
4.94 4.6634 3.2438 3.2001
4.96 4.4363 3.2683 3.1919
4.98 4.1611 3.2925 3.1773
5.00 3.8670 3.3128 3.1667
5.02 3.5759 3.3228 3.1698
5.04 3.3027 3.3149 3.1917
5.06 3.0590 3.2835 3.2303
5.08 2.8552 3.2283 3.2762
5.10 2.7002 3.1558 3.3149
5.12 2.5974 3.0784 3.3321
5.14 2.5419 3.0105 3.3185
5.16 2.5218 2.9639 3.2723
5.18 2.5228 2.9436 3.1994
5.20 2.5355 2.9464 3.1099
5.22 2.5599 2.9626 3.0150
5.24 2.6041 2.9794 2.9236
5.26 2.6776 2.9858 2.8411
5.28 2.7826 2.9747 2.7696
5.30 2.9086 2.9449 2.7089
5.32 3.0333 2.8989 2.6576
5.34 3.1307 2.8420 2.6135
5.36 3.1816 2.7786 2.5735
5.38 3.1811 2.7115 2.5338
5.40 3.1389 2.6414 2.4901
5.42 3.0731 2.5676 2.4386
5.44 3.0006 2.4895 2.3773
5.46 2.9294 2.4081 2.3066
5.48 2.8560 2.3260 2.2298
5.50 2.7691 2.2471 2.1513
5.52 2.6567 2.1745 2.0756
5.54 2.5129 2.1096 2.0055
5.56 2.3419 2.0517 1.9415
5.58 2.1571 1.9984 1.8826
5.60 1.9769 1.9473 1.8277
5.62 1.8190 1.8972 1.7765
5.64 1.6949 1.8489 1.7303
5.66 1.6082 1.8047 1.6912
5.68 1.5546 1.7675 1.6610
5.70 1.5250 1.7394 1.6401
5.72 1.5096 1.7210 1.6268
5.74 1.5011 1.7108 1.6179
5.76 1.4956 1.7064 1.6101
5.78 1.4925 1.7044 1.6006
5.80 1.4919 1.7019 1.5887
5.82 1.4929 1.6967 1.5754
5.84 1.4935 1.6878 1.5629
5.86 1.4908 1.6752 1.5540
5.88 1.4830 1.6595 1.5503
5.90 1.4703 1.6418 1.5520
5.92 1.4550 1.6234 1.5582
5.94 1.4412 1.6059 1.5669
5.96 1.4338 1.5910 1.5769
5.98 1.4384 1.5804 1.5875
6.00 1.4608 1.5749 1.5996
6.02 1.5055 1.5742 1.6149
6.04 1.5731 1.5760 1.6348
6.06 1.6574 1.5769 1.6599
6.08 1.7445 1.5733 1.6894
6.10 1.8148 1.5625 1.7209
6.12 1.8485 1.5438 1.7508
6.14 1.8319 1.5186 1.7754
6.16 1.7627 1.4901 1.7913
6.18 1.6506 1.4624 1.7970
6.20 1.5145 1.4396 1.7930
6.22 1.3762 1.4251 1.7817
6.24 1.2549 1.4207 1.7657
6.26 1.1634 1.4265 1.7474
6.28 1.1067 1.4411 1.7279
6.30 1.0837 1.4615 1.7067
6.32 1.0878 1.4842 1.6826
6.34 1.1097 1.5057 1.6546
6.36 1.1391 1.5234 1.6229
6.38 1.1662 1.5361 1.5887
6.40 1.1839 1.5436 1.5545
6.42 1.1888 1.5472 1.5228
6.44 1.1815 1.5487 1.4955
6.46 1.1654 1.5498 1.4738
6.48 1.1453 1.5516 1.4582
6.50 1.1254 1.5538 1.4486
6.52 1.1085 1.5552 1.4446
6.54 1.0958 1.5539 1.4458
6.56 1.0885 1.5481 1.4513
6.58 1.0881 1.5374 1.4599
6.60 1.0975 1.5230 1.4700
6.62 1.1199 1.5079 1.4799
6.64 1.1580 1.4963 1.4884
6.66 1.2125 1.4919 1.4948
6.68 1.2810 1.4973 1.4993
6.70 1.3576 1.5125 1.5029
6.72 1.4337 1.5352 1.5070
6.74 1.4993 1.5614 1.5124
6.76 1.5462 1.5868 1.5198
```

Each is summed from zero, a row standing for 0.01 eV on either side, and the table gives the photon energy by which the area reaches each value. Areas are used since the mesh leaves spikes in the curve itself.

| Area under ε₂ from zero (eV) | Reached at rest by (eV) | At 300 K, pattern 1 (eV) | At 300 K, pattern 2 (eV) | Shift (meV) |
| --- | --- | --- | --- | --- |
| 0.01 | 2.906 | 2.696 | 2.326 | −395 ± 185 |
| 0.03 | 2.983 | 2.798 | 2.473 | −348 ± 163 |
| 0.1 | 3.201 | 2.991 | 2.758 | −326 ± 117 |
| 0.3 | 3.397 | 3.249 | 3.093 | −226 ± 78 |
| 1 | 3.715 | 3.591 | 3.512 | −163 ± 40 |
| 3 | 4.466 | 4.334 | 4.260 | −169 ± 37 |

The area in each window, in eV, shows how the motion changes the absorption there.

| Window (eV) | At rest | At 300 K |
| --- | --- | --- |
| 2.0 to 2.5 | 0.0000 | 0.0172 ± 0.0170 |
| 2.5 to 3.0 | 0.0352 | 0.1424 ± 0.0377 |
| 3.0 to 3.5 | 0.4552 | 0.7400 ± 0.0267 |
| 3.5 to 4.0 | 1.1207 | 1.1847 ± 0.0009 |
| 4.0 to 4.5 | 1.5145 | 1.5970 ± 0.0613 |
| 4.5 to 5.0 | 1.9030 | 1.5547 ± 0.0250 |
| 5.0 to 5.5 | 1.4518 | 1.4409 ± 0.0099 |
| 5.5 to 6.0 | 0.8530 | 0.8679 ± 0.0232 |
| 6.0 to 6.5 | 0.6910 | 0.7938 ± 0.0369 |

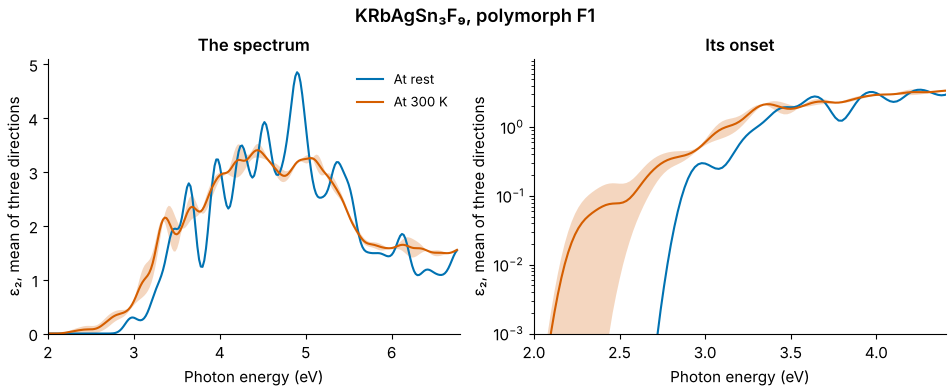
The imaginary part of the permittivity in a supercell of 90 atoms, at rest and displaced as at 300 K, on a linear and a logarithmic scale. The shading spans the two pairs of arrangements. Both curves have the same Gaussian smearing of 0.1 eV.

### Limits

The mesh's least gap at rest is 2.79 eV, against 2.62 eV at the wave vectors where the gap's shift is followed. A mesh this coarse can leave false peaks in either curve, and no finer one was tried.

The smallest areas can follow the smearing's tail and each arrangement's outermost levels, whose least gaps on the mesh are 2.69, 2.59, 2.28 and 2.32 eV. Those depend on the supercell's size, so these shifts aren't the gap's.

Electrons and holes don't interact, the gap is that of r²SCAN+rVV10, and spin–orbit coupling, thermal expansion and polar waves longer than the supercell are left out.

The bars are half the difference between two pairs of arrangements, and at least one in the last digit. They cover sampling alone, and two pairs can agree by chance.

The displacements are those of PET-MAD's harmonic phonons, and DFT's restoring work on them is 1.27 times the harmonic one.

### Wall time and hardware

VASP, r²SCAN+rVV10, self-consistent density and optical spectrum of a supercell of 90 atoms: 39 min of wall time in one run, on 60 virtual x86-64 CPUs of shared hosts, with one rank on each or on every other one
VASP, r²SCAN+rVV10, self-consistent density and optical spectrum of a supercell of 90 atoms: a median of 176.5 min of wall time each (79 to 207 over 4 runs, to the nearest minute), on 16 virtual x86-64 CPUs of shared hosts
